# The orderings of GdTc4Pt12 on framework F3

GdTc4Pt12 is treated as an alloy, with no charges. This lists ways in which its elements can be arranged on one framework, each relaxed, atoms and cell together. These energies come from a learned interatomic potential, not from DFT, and are for static structures at zero pressure.

Framework F3 was taken from state S157. In its cell of 34 atoms, Tc and Pt share sites, which gives 10518300 arrangements. With the shared sites taken as alike it has space group P2/m, and 4 symmetry operations map the cell on itself. 1481 distinct ones were relaxed. A lattice cluster expansion proposed most of them, by importance sampling, but every energy is the potential's own.

The mean cell, in Å and degrees: a 3.917, b 10.120, c 14.032, α 109.6, β 90.0, γ 90.0
Its other atoms, in fractional coordinates:
Gd 0.000 0.813 0.481
Gd 0.000 0.285 0.837
The shared sites:
1 0.000 0.398 0.422
2 0.000 0.339 0.128
3 0.000 0.524 0.017
4 0.500 0.132 0.099
5 0.500 0.780 0.325
6 0.500 0.594 0.449
7 0.500 0.961 0.216
8 0.000 0.699 0.898
9 0.500 0.197 0.392
10 0.000 0.756 0.187
11 0.000 0.571 0.301
12 0.500 0.547 0.158
13 0.000 0.994 0.361
14 0.500 0.725 0.043
15 0.500 0.369 0.274
16 0.000 0.166 0.244
17 0.000 0.929 0.071
18 0.500 0.839 0.637
19 0.500 0.029 0.510
20 0.000 0.632 0.600
21 0.500 0.310 0.991
22 0.000 0.100 0.957
23 0.000 0.462 0.716
24 0.500 0.431 0.570
25 0.500 0.900 0.926
26 0.500 0.253 0.679
27 0.500 0.064 0.806
28 0.000 0.049 0.660
29 0.500 0.501 0.868
30 0.000 0.228 0.539
31 0.000 0.868 0.780
32 0.500 0.664 0.746

Each line gives the elements on the shared sites in that order, the space group before relaxing if it isn't P1, the number of arrangements that symmetry makes the same as this one, the relaxed volume in Å³/atom, and the energy in meV per atom above the lowest state of GdTc4Pt12 that the search found. These are the 100 lowest of the 1481, in no order.

Pt Pt Pt Tc Pt Pt Pt Pt Tc Tc Pt Pt Pt Tc Pt Pt Tc Pt Pt Pt Pt Pt Pt Tc Tc Pt Pt Pt Pt Tc Pt Pt, Pm, ×2, 15.36, +12.5
Pt Pt Pt Tc Pt Pt Tc Tc Tc Pt Pt Pt Pt Pt Pt Pt Tc Pt Pt Pt Pt Pt Pt Pt Tc Pt Pt Pt Pt Tc Tc Pt, Pm, ×2, 15.37, +15.8
Pt Tc Pt Tc Pt Pt Pt Pt Pt Tc Pt Tc Pt Tc Pt Pt Pt Pt Pt Pt Pt Pt Pt Tc Pt Pt Pt Pt Pt Tc Pt Tc, Pm, ×2, 15.37, +17.4
Pt Pt Pt Tc Pt Pt Pt Pt Tc Pt Pt Tc Pt Tc Pt Pt Tc Pt Pt Pt Pt Pt Pt Tc Tc Pt Pt Pt Pt Tc Pt Pt, Pm, ×2, 15.36, +15.3
Pt Tc Pt Pt Pt Pt Tc Pt Tc Tc Pt Pt Pt Tc Tc Pt Pt Pt Pt Pt Pt Pt Pt Tc Pt Pt Pt Pt Pt Tc Pt Pt, Pm, ×2, 15.36, +16.9
Tc Pt Pt Tc Pt Pt Tc Pt Pt Pt Pt Pt Pt Tc Pt Pt Tc Pt Pt Pt Pt Pt Pt Tc Tc Pt Pt Pt Pt Tc Pt Pt, Pm, ×2, 15.36, +15.4
Pt Pt Pt Pt Pt Pt Tc Pt Tc Tc Pt Pt Pt Tc Pt Tc Pt Pt Pt Pt Pt Pt Pt Tc Pt Pt Pt Pt Pt Pt Tc Tc, Pm, ×2, 15.35, +16.9
Pt Tc Pt Pt Pt Pt Tc Pt Tc Pt Pt Pt Pt Tc Pt Pt Tc Pt Pt Pt Pt Pt Pt Tc Tc Pt Pt Pt Pt Tc Pt Pt, Pm, ×2, 15.35, +16.3
Tc Pt Pt Pt Pt Pt Pt Tc Tc Pt Pt Tc Pt Tc Tc Pt Pt Pt Pt Pt Pt Pt Pt Pt Tc Pt Pt Pt Pt Pt Pt Tc, Pm, ×2, 15.35, +16.2
Pt Tc Pt Pt Pt Pt Pt Tc Tc Pt Pt Pt Pt Tc Tc Pt Pt Pt Pt Pt Pt Pt Pt Tc Tc Pt Pt Pt Pt Tc Pt Pt, Pm, ×2, 15.36, +10.4
Pt Tc Pt Tc Pt Pt Pt Pt Tc Tc Pt Pt Pt Tc Pt Pt Tc Pt Pt Pt Pt Pt Pt Pt Tc Pt Pt Pt Pt Tc Pt Pt, Pm, ×2, 15.36, +16.7
Tc Tc Pt Pt Pt Pt Pt Tc Pt Pt Pt Pt Pt Pt Tc Pt Tc Pt Pt Pt Pt Pt Pt Tc Tc Pt Pt Pt Pt Tc Pt Pt, Pm, ×2, 15.37, +16.0
Pt Tc Pt Pt Pt Pt Pt Tc Tc Pt Pt Pt Pt Tc Tc Pt Pt Pt Pt Pt Pt Pt Pt Pt Tc Pt Pt Pt Pt Tc Tc Pt, Pm, ×2, 15.36, +16.2
Tc Pt Pt Pt Pt Pt Pt Tc Tc Tc Pt Pt Pt Tc Pt Pt Tc Pt Pt Pt Pt Pt Pt Pt Tc Pt Pt Pt Pt Tc Pt Pt, Pm, ×2, 15.37, +17.3
Pt Tc Pt Pt Pt Pt Pt Pt Tc Tc Pt Pt Pt Tc Tc Pt Pt Pt Pt Pt Pt Pt Pt Pt Tc Pt Pt Pt Pt Tc Tc Pt, P2/m, ×1, 15.35, +16.1
Pt Tc Pt Tc Pt Pt Pt Pt Tc Pt Pt Pt Pt Tc Pt Pt Pt Pt Pt Pt Pt Pt Pt Tc Tc Pt Pt Pt Pt Tc Tc Pt, Pm, ×2, 15.35, +15.6
Pt Tc Pt Tc Pt Pt Pt Pt Pt Pt Pt Pt Pt Tc Pt Tc Pt Pt Pt Pt Pt Pt Pt Tc Tc Pt Pt Pt Pt Tc Tc Pt, Pm, ×2, 15.36, +16.4
Pt Tc Pt Pt Pt Pt Pt Pt Tc Pt Pt Tc Pt Tc Tc Pt Pt Pt Pt Pt Pt Pt Pt Tc Tc Pt Pt Pt Pt Tc Pt Pt, Pm, ×2, 15.35, +16.0
Pt Tc Pt Tc Pt Pt Pt Pt Tc Pt Pt Pt Pt Tc Pt Pt Tc Pt Pt Pt Pt Pt Pt Tc Pt Pt Pt Pt Pt Tc Pt Tc, Pm, ×2, 15.35, +17.3
Pt Tc Pt Tc Pt Pt Pt Pt Pt Tc Pt Pt Pt Tc Pt Pt Pt Pt Pt Pt Pt Pt Pt Tc Tc Pt Pt Pt Pt Tc Tc Pt, Pm, ×2, 15.37, +17.6
Tc Pt Pt Pt Pt Pt Pt Pt Tc Pt Pt Tc Pt Tc Pt Pt Pt Pt Pt Pt Pt Pt Pt Pt Tc Pt Pt Pt Pt Tc Tc Tc, Pm, ×2, 15.35, +16.7
Tc Tc Pt Pt Pt Pt Pt Pt Pt Pt Pt Pt Pt Tc Tc Tc Pt Pt Pt Pt Pt Pt Pt Tc Tc Pt Pt Pt Pt Tc Pt Pt, Pm, ×2, 15.35, +16.8
Tc Pt Pt Pt Pt Pt Pt Tc Tc Pt Pt Pt Pt Tc Tc Pt Tc Pt Pt Pt Pt Pt Pt Tc Tc Pt Pt Pt Pt Pt Pt Pt, Pm, ×2, 15.37, +16.8
Pt Pt Pt Pt Pt Pt Pt Pt Pt Tc Pt Pt Pt Tc Tc Tc Pt Pt Pt Pt Pt Pt Pt Tc Tc Pt Pt Pt Pt Pt Tc Tc, Pm, ×2, 15.35, +17.3
Pt Tc Pt Tc Pt Pt Pt Pt Pt Tc Pt Pt Pt Tc Pt Pt Pt Pt Pt Pt Pt Pt Pt Tc Tc Pt Pt Pt Pt Tc Pt Tc, Pm, ×2, 15.35, +17.3
Pt Tc Pt Tc Pt Pt Pt Pt Tc Tc Pt Pt Pt Tc Tc Pt Pt Pt Pt Pt Pt Pt Pt Pt Tc Pt Pt Pt Pt Tc Pt Pt, Pm, ×2, 15.34, +16.7
Pt Pt Pt Pt Pt Pt Pt Pt Tc Tc Pt Pt Pt Tc Tc Pt Pt Pt Pt Pt Pt Pt Pt Pt Tc Pt Pt Pt Pt Tc Tc Tc, Pm, ×2, 15.35, +14.2
Pt Tc Pt Pt Pt Pt Tc Tc Pt Tc Pt Pt Pt Tc Tc Pt Pt Pt Pt Pt Pt Pt Pt Pt Pt Pt Pt Pt Pt Pt Tc Tc, Pm, ×2, 15.36, +13.3
Tc Pt Pt Pt Pt Pt Pt Pt Tc Tc Pt Pt Pt Tc Tc Tc Pt Pt Pt Pt Pt Pt Pt Pt Tc Pt Pt Pt Pt Pt Tc Pt, Pm, ×2, 15.37, +16.3
Pt Tc Pt Tc Pt Pt Pt Pt Pt Pt Pt Pt Pt Tc Pt Pt Tc Pt Pt Pt Pt Pt Pt Tc Tc Pt Pt Pt Pt Tc Pt Tc, Pm, ×2, 15.35, +16.7
Pt Tc Pt Pt Pt Pt Tc Pt Pt Tc Pt Pt Pt Pt Tc Tc Pt Pt Pt Pt Pt Pt Pt Pt Tc Pt Pt Pt Pt Pt Tc Tc, Pm, ×2, 15.36, +10.5
Pt Tc Pt Pt Pt Pt Pt Tc Tc Pt Pt Tc Pt Tc Pt Pt Pt Pt Pt Pt Pt Pt Pt Tc Tc Pt Pt Pt Pt Tc Pt Pt, Pm, ×2, 15.36, +15.1
Tc Tc Pt Pt Pt Pt Pt Tc Pt Pt Pt Pt Pt Tc Tc Pt Pt Pt Pt Pt Pt Pt Pt Tc Tc Pt Pt Pt Pt Tc Pt Pt, Pm, ×2, 15.36, +11.1
Tc Pt Pt Pt Pt Pt Pt Tc Tc Pt Pt Pt Pt Tc Tc Tc Pt Pt Pt Pt Pt Pt Pt Pt Tc Pt Pt Pt Pt Pt Tc Pt, Pm, ×2, 15.38, +17.2
Pt Tc Pt Tc Pt Pt Pt Tc Tc Pt Pt Pt Pt Tc Tc Pt Pt Pt Pt Pt Pt Pt Pt Pt Tc Pt Pt Pt Pt Tc Pt Pt, Pm, ×2, 15.37, +13.7
Pt Tc Pt Pt Pt Pt Pt Pt Tc Pt Pt Tc Pt Tc Pt Pt Tc Pt Pt Pt Pt Pt Pt Tc Tc Pt Pt Pt Pt Tc Pt Pt, Pm, ×2, 15.35, +11.6
Tc Tc Pt Tc Pt Pt Pt Tc Pt Pt Pt Pt Pt Tc Pt Tc Pt Pt Pt Pt Pt Pt Pt Tc Tc Pt Pt Pt Pt Pt Pt Pt, Pm, ×2, 15.37, +16.6
Tc Pt Pt Tc Pt Pt Pt Pt Tc Pt Pt Pt Pt Tc Pt Pt Tc Pt Pt Pt Pt Pt Pt Tc Tc Pt Pt Pt Pt Tc Pt Pt, Pm, ×2, 15.37, +16.1
Pt Tc Pt Pt Pt Pt Pt Tc Pt Pt Pt Tc Pt Tc Tc Pt Tc Pt Pt Pt Pt Pt Pt Tc Pt Pt Pt Pt Pt Tc Pt Pt, Pm, ×2, 15.37, +12.7
Tc Pt Pt Pt Pt Pt Tc Pt Tc Tc Pt Pt Pt Tc Pt Pt Pt Pt Pt Pt Pt Pt Pt Pt Pt Pt Pt Pt Pt Tc Tc Tc, Pm, ×2, 15.36, +15.3
Tc Pt Pt Tc Pt Pt Pt Pt Pt Tc Pt Pt Pt Tc Pt Pt Tc Pt Pt Pt Pt Pt Pt Tc Tc Pt Pt Pt Pt Tc Pt Pt, Pm, ×2, 15.37, +15.5
Tc Tc Pt Tc Pt Pt Pt Pt Tc Pt Pt Pt Pt Tc Pt Pt Tc Pt Pt Pt Pt Pt Pt Pt Tc Pt Pt Pt Pt Tc Pt Pt, Pm, ×2, 15.36, +14.5
Pt Tc Pt Tc Pt Pt Pt Pt Tc Pt Pt Pt Pt Pt Pt Tc Pt Pt Pt Pt Pt Pt Pt Tc Tc Pt Pt Pt Pt Tc Tc Pt, Pm, ×2, 15.36, +12.7
Tc Tc Pt Pt Pt Pt Tc Pt Pt Tc Pt Pt Pt Tc Tc Pt Pt Pt Pt Pt Pt Pt Pt Tc Pt Pt Pt Pt Pt Tc Pt Pt, Pm, ×2, 15.37, +15.9
Pt Tc Pt Pt Pt Pt Tc Pt Pt Tc Pt Pt Pt Tc Tc Tc Pt Pt Pt Pt Pt Pt Pt Pt Pt Pt Pt Pt Pt Pt Tc Tc, Pm, ×2, 15.36, +13.4
Pt Tc Pt Pt Pt Pt Pt Pt Tc Pt Pt Pt Pt Tc Tc Pt Tc Pt Pt Pt Pt Pt Pt Pt Tc Pt Pt Pt Pt Tc Pt Tc, Pm, ×2, 15.34, +16.1
Tc Pt Pt Pt Pt Pt Pt Tc Tc Tc Pt Pt Pt Tc Tc Pt Pt Pt Pt Pt Pt Pt Pt Pt Tc Pt Pt Pt Pt Pt Tc Pt, Pm, ×2, 15.36, +15.9
Tc Tc Pt Tc Pt Pt Pt Tc Tc Pt Pt Pt Pt Tc Pt Pt Pt Pt Pt Pt Pt Pt Pt Pt Tc Pt Pt Pt Pt Tc Pt Pt, Pm, ×2, 15.37, +15.2
Pt Pt Pt Pt Pt Pt Pt Pt Tc Tc Pt Pt Pt Tc Pt Pt Tc Pt Pt Pt Pt Pt Pt Tc Tc Pt Pt Pt Pt Tc Tc Pt, Pm, ×2, 15.36, +17.0
Pt Pt Pt Tc Pt Pt Tc Pt Tc Pt Pt Pt Pt Tc Pt Pt Tc Pt Pt Pt Pt Pt Pt Tc Tc Pt Pt Pt Pt Tc Pt Pt, Pm, ×2, 15.36, +13.0
Pt Tc Pt Pt Pt Pt Pt Tc Pt Tc Pt Pt Pt Tc Tc Pt Pt Pt Pt Pt Pt Pt Pt Tc Tc Pt Pt Pt Pt Pt Pt Tc, Pm, ×2, 15.35, +17.0
Pt Tc Pt Pt Pt Pt Pt Pt Tc Pt Pt Pt Pt Tc Pt Pt Tc Pt Pt Pt Pt Pt Pt Tc Tc Pt Pt Pt Pt Tc Pt Tc, Pm, ×2, 15.35, +17.2
Pt Pt Pt Tc Pt Pt Pt Pt Tc Pt Pt Pt Pt Tc Pt Pt Tc Pt Pt Pt Pt Pt Pt Tc Tc Pt Pt Pt Pt Tc Tc Pt, Pm, ×2, 15.35, +15.4
Pt Tc Pt Pt Pt Pt Pt Pt Pt Tc Pt Pt Pt Tc Tc Tc Pt Pt Pt Pt Pt Pt Pt Tc Pt Pt Pt Pt Pt Pt Tc Tc, Pm, ×2, 15.35, +15.2
Pt Tc Pt Tc Pt Pt Pt Pt Pt Pt Pt Tc Pt Tc Pt Pt Tc Pt Pt Pt Pt Pt Pt Tc Tc Pt Pt Pt Pt Tc Pt Pt, Pm, ×2, 15.35, +16.5
Tc Pt Pt Pt Pt Pt Pt Pt Tc Tc Pt Tc Pt Pt Pt Tc Pt Pt Pt Pt Pt Pt Pt Pt Tc Pt Pt Pt Pt Pt Tc Tc, Pm, ×2, 15.36, +14.0
Tc Tc Pt Pt Pt Pt Pt Tc Tc Pt Pt Pt Pt Tc Pt Tc Pt Pt Pt Pt Pt Pt Pt Tc Tc Pt Pt Pt Pt Pt Pt Pt, Pm, ×2, 15.36, +16.6
Pt Pt Pt Pt Pt Pt Tc Pt Tc Tc Pt Pt Pt Pt Tc Tc Tc Pt Pt Pt Pt Pt Pt Pt Pt Pt Pt Pt Pt Pt Tc Tc, Pm, ×2, 15.36, +14.2
Tc Pt Pt Tc Pt Pt Tc Pt Tc Tc Pt Pt Pt Pt Tc Pt Pt Pt Pt Pt Pt Pt Pt Pt Tc Pt Pt Pt Pt Pt Tc Pt, Pm, ×2, 15.36, +17.5
Pt Tc Pt Pt Pt Pt Pt Pt Tc Pt Pt Tc Pt Tc Tc Pt Tc Pt Pt Pt Pt Pt Pt Pt Tc Pt Pt Pt Pt Tc Pt Pt, Pm, ×2, 15.35, +13.0
Pt Tc Pt Tc Pt Pt Tc Pt Pt Tc Pt Pt Pt Tc Tc Pt Pt Pt Pt Pt Pt Pt Pt Tc Pt Pt Pt Pt Pt Pt Pt Tc, P2/m, ×1, 15.36, +17.1
Pt Tc Pt Tc Pt Pt Pt Pt Tc Pt Pt Pt Pt Tc Pt Pt Tc Pt Pt Pt Pt Pt Pt Tc Tc Pt Pt Pt Pt Tc Pt Pt, Pm, ×2, 15.35, +8.0
Tc Pt Pt Pt Pt Pt Tc Pt Tc Tc Pt Pt Pt Pt Tc Pt Pt Pt Pt Pt Pt Pt Pt Pt Tc Pt Pt Pt Pt Pt Tc Tc, Pm, ×2, 15.37, +11.6
Pt Pt Pt Tc Pt Pt Pt Tc Tc Pt Pt Pt Pt Pt Tc Tc Pt Pt Pt Pt Pt Pt Pt Pt Pt Pt Pt Pt Pt Tc Tc Tc, Pm, ×2, 15.36, +17.1
Pt Pt Pt Pt Pt Pt Tc Pt Tc Tc Pt Tc Pt Pt Pt Tc Pt Pt Pt Pt Pt Pt Pt Pt Tc Pt Pt Pt Pt Pt Tc Tc, Pm, ×2, 15.36, +11.7
Pt Tc Pt Tc Pt Pt Pt Pt Tc Tc Pt Pt Pt Tc Pt Pt Pt Pt Pt Pt Pt Pt Pt Tc Tc Pt Pt Pt Pt Tc Pt Pt, Pm, ×2, 15.35, +12.3
Pt Tc Pt Tc Pt Pt Tc Pt Tc Pt Pt Pt Pt Pt Pt Pt Tc Pt Pt Pt Pt Pt Pt Tc Tc Pt Pt Pt Pt Tc Pt Pt, Pm, ×2, 15.35, +17.3
Pt Pt Pt Pt Pt Pt Tc Tc Pt Tc Pt Pt Pt Pt Tc Tc Tc Pt Pt Pt Pt Pt Pt Pt Pt Pt Pt Pt Pt Pt Tc Tc, Pm, ×2, 15.37, +15.3
Pt Tc Pt Tc Pt Pt Pt Pt Tc Pt Pt Pt Pt Pt Tc Pt Tc Pt Pt Pt Pt Pt Pt Tc Tc Pt Pt Pt Pt Tc Pt Pt, Pm, ×2, 15.36, +12.6
Pt Tc Pt Pt Pt Pt Pt Tc Tc Pt Pt Tc Pt Pt Pt Pt Pt Pt Pt Pt Pt Pt Pt Tc Tc Pt Pt Pt Pt Tc Tc Pt, Pm, ×2, 15.36, +16.0
Pt Tc Pt Tc Pt Pt Pt Pt Tc Tc Pt Pt Pt Tc Pt Pt Pt Pt Pt Pt Pt Pt Pt Pt Tc Pt Pt Pt Pt Tc Tc Pt, Pm, ×2, 15.36, +16.3
Tc Tc Pt Pt Pt Pt Pt Tc Tc Pt Pt Tc Pt Tc Tc Pt Pt Pt Pt Pt Pt Pt Pt Tc Pt Pt Pt Pt Pt Pt Pt Pt, Pm, ×2, 15.36, +15.6
Pt Tc Pt Tc Pt Pt Tc Tc Tc Pt Pt Pt Pt Tc Pt Pt Pt Pt Pt Pt Pt Pt Pt Tc Pt Pt Pt Pt Pt Tc Pt Pt, Pm, ×2, 15.36, +16.1
Pt Tc Pt Tc Pt Pt Tc Pt Tc Pt Pt Pt Pt Tc Pt Pt Tc Pt Pt Pt Pt Pt Pt Tc Pt Pt Pt Pt Pt Tc Pt Pt, Pm, ×2, 15.36, +12.4
Tc Pt Pt Pt Pt Pt Pt Pt Tc Tc Pt Pt Pt Tc Pt Tc Pt Pt Pt Pt Pt Pt Pt Pt Tc Pt Pt Pt Pt Pt Tc Tc, Pm, ×2, 15.36, +14.6
Pt Tc Pt Tc Pt Pt Pt Pt Tc Pt Pt Pt Pt Pt Pt Tc Tc Pt Pt Pt Pt Pt Pt Tc Tc Pt Pt Pt Pt Tc Pt Pt, Pm, ×2, 15.36, +14.2
Tc Pt Pt Tc Pt Pt Pt Pt Tc Pt Pt Pt Pt Pt Pt Pt Tc Pt Pt Pt Pt Pt Pt Pt Tc Pt Pt Pt Pt Tc Tc Tc, Pm, ×2, 15.36, +15.7
Pt Tc Pt Pt Pt Pt Pt Pt Tc Pt Pt Pt Pt Tc Pt Tc Pt Pt Pt Pt Pt Pt Pt Tc Tc Pt Pt Pt Pt Tc Tc Pt, Pm, ×2, 15.34, +17.5
Tc Tc Pt Tc Pt Pt Pt Pt Pt Pt Pt Pt Pt Tc Tc Pt Tc Pt Pt Pt Pt Pt Pt Tc Pt Pt Pt Pt Pt Tc Pt Pt, Pm, ×2, 15.36, +12.8
Tc Pt Pt Pt Pt Pt Pt Tc Tc Tc Pt Pt Pt Tc Tc Pt Tc Pt Pt Pt Pt Pt Pt Pt Tc Pt Pt Pt Pt Pt Pt Pt, Pm, ×2, 15.37, +15.3
Pt Tc Pt Pt Pt Pt Pt Pt Tc Pt Pt Pt Pt Tc Tc Pt Pt Pt Pt Pt Pt Pt Pt Pt Tc Pt Pt Pt Pt Tc Tc Tc, Pm, ×2, 15.35, +16.5
Tc Tc Pt Pt Pt Pt Pt Tc Tc Pt Pt Pt Pt Pt Tc Tc Pt Pt Pt Pt Pt Pt Pt Pt Tc Pt Pt Pt Pt Pt Pt Tc, Pm, ×2, 15.37, +17.5
Pt Tc Pt Tc Pt Pt Pt Pt Tc Pt Pt Pt Pt Tc Tc Pt Pt Pt Pt Pt Pt Pt Pt Tc Tc Pt Pt Pt Pt Tc Pt Pt, Pm, ×2, 15.35, +15.3
Tc Pt Pt Tc Pt Pt Tc Tc Tc Pt Pt Pt Pt Pt Pt Tc Pt Pt Pt Pt Pt Pt Pt Pt Tc Pt Pt Pt Pt Pt Tc Pt, Pm, ×2, 15.36, +16.0
Tc Pt Pt Pt Pt Pt Tc Pt Tc Tc Pt Pt Pt Pt Pt Pt Tc Pt Pt Pt Pt Pt Pt Pt Tc Pt Pt Pt Pt Pt Tc Tc, Pm, ×2, 15.36, +13.5
Pt Pt Pt Pt Pt Pt Pt Pt Tc Tc Pt Pt Pt Tc Tc Tc Pt Pt Pt Pt Pt Pt Pt Pt Tc Pt Pt Pt Pt Pt Tc Tc, Pm, ×2, 15.35, +9.7
Pt Tc Pt Pt Pt Pt Pt Pt Tc Pt Pt Tc Pt Tc Pt Pt Pt Pt Pt Pt Pt Pt Pt Tc Tc Pt Pt Pt Pt Tc Tc Pt, Pm, ×2, 15.35, +15.8
Tc Tc Pt Pt Pt Pt Pt Tc Tc Pt Pt Pt Pt Tc Tc Pt Pt Pt Pt Pt Pt Pt Pt Tc Tc Pt Pt Pt Pt Pt Pt Pt, Pm, ×2, 15.36, +9.3
Tc Tc Pt Tc Pt Pt Pt Pt Pt Pt Pt Pt Pt Tc Pt Pt Tc Pt Pt Pt Pt Pt Pt Tc Tc Pt Pt Pt Pt Tc Pt Pt, Pm, ×2, 15.36, +11.9
Tc Tc Pt Pt Pt Pt Pt Tc Pt Pt Pt Pt Pt Tc Tc Tc Pt Pt Pt Pt Pt Pt Pt Tc Tc Pt Pt Pt Pt Pt Pt Pt, Pm, ×2, 15.36, +10.8
Pt Tc Pt Tc Pt Pt Pt Tc Tc Pt Pt Pt Pt Pt Pt Pt Tc Pt Pt Pt Pt Pt Pt Tc Tc Pt Pt Pt Pt Tc Pt Pt, Pm, ×2, 15.36, +17.3
Pt Tc Pt Pt Pt Pt Tc Pt Pt Tc Pt Pt Pt Tc Tc Pt Pt Pt Pt Pt Pt Pt Pt Tc Pt Pt Pt Pt Pt Pt Tc Tc, Pm, ×2, 15.36, +15.7
Pt Tc Pt Pt Pt Pt Tc Pt Tc Pt Pt Pt Pt Tc Tc Pt Tc Pt Pt Pt Pt Pt Pt Pt Tc Pt Pt Pt Pt Tc Pt Pt, Pm, ×2, 15.35, +17.5
Pt Pt Pt Pt Pt Pt Tc Pt Pt Tc Pt Tc Pt Tc Tc Tc Pt Pt Pt Pt Pt Pt Pt Pt Pt Pt Pt Pt Pt Pt Tc Tc, Pm, ×2, 15.35, +16.3
Pt Tc Pt Pt Pt Pt Pt Tc Tc Tc Pt Pt Pt Tc Tc Pt Pt Pt Pt Pt Pt Pt Pt Pt Tc Pt Pt Pt Pt Pt Pt Tc, Pm, ×2, 15.35, +15.4
Tc Tc Pt Tc Pt Pt Pt Tc Pt Pt Pt Pt Pt Tc Pt Pt Pt Pt Pt Pt Pt Pt Pt Tc Tc Pt Pt Pt Pt Tc Pt Pt, Pm, ×2, 15.37, +14.4
Pt Pt Pt Tc Pt Pt Pt Pt Tc Pt Pt Pt Pt Pt Tc Tc Pt Pt Pt Pt Pt Pt Pt Pt Tc Pt Pt Pt Pt Tc Tc Tc, Pm, ×2, 15.36, +11.4
Tc Pt Pt Pt Pt Pt Pt Tc Tc Pt Pt Pt Pt Tc Tc Pt Pt Pt Pt Pt Pt Pt Pt Tc Tc Pt Pt Pt Pt Pt Tc Pt, Pm, ×2, 15.36, +17.0
Pt Tc Pt Tc Pt Pt Pt Pt Pt Pt Pt Pt Pt Tc Tc Pt Tc Pt Pt Pt Pt Pt Pt Tc Tc Pt Pt Pt Pt Tc Pt Pt, Pm, ×2, 15.35, +11.1
Pt Tc Pt Tc Pt Pt Pt Tc Tc Pt Pt Pt Pt Tc Pt Pt Tc Pt Pt Pt Pt Pt Pt Tc Pt Pt Pt Pt Pt Tc Pt Pt, Pm, ×2, 15.37, +11.8

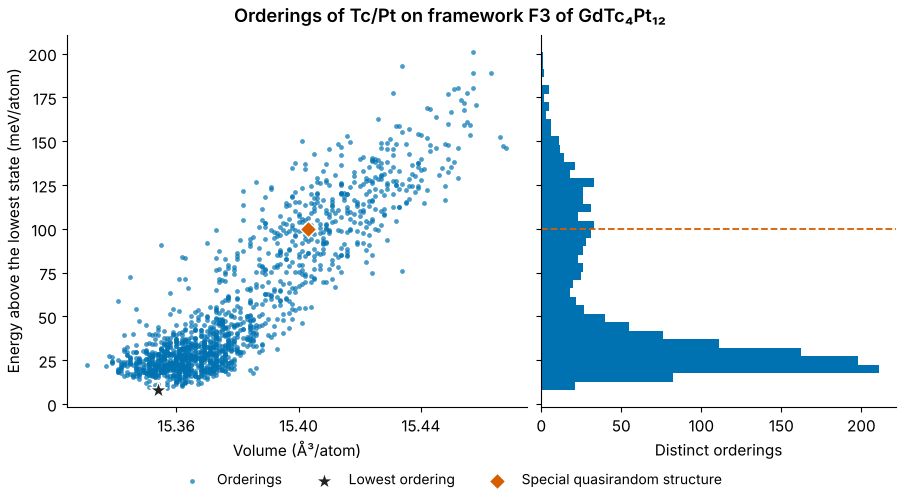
A sample of 1,481 orderings of Tc/Pt in the 34-atom cell of framework F3, weighted towards low energies, lies from +8.0 to +201.1 meV/atom once relaxed. The special quasirandom structure lies at +99.9.
